# The orderings of Ba5MgZnFeAgBr18 on framework F4

The nominal charges in Ba5MgZnFeAgBr18 are Ba +2, Mg +2, Zn +2, Fe +2, Ag +2 and Br -1. This lists ways in which its elements can be arranged on one framework, each relaxed, atoms and cell together. These energies come from a learned interatomic potential, not from DFT, and are for static structures at zero pressure.

Framework F4 was taken from state S2584. In its cell of 54 atoms, Mg, Fe, Zn and Ag share sites, which gives 2520 arrangements. With the shared sites taken as alike it has space group P1, and 1 symmetry operations map the cell on itself. 708 distinct ones were relaxed. A lattice cluster expansion proposed most of them, by importance sampling, but every energy is the potential's own. In 268 the atoms left the framework as they relaxed.

The mean cell, in Å and degrees: a 8.888, b 9.601, c 23.974, α 79.4, β 94.7, γ 116.3
Its other atoms, in fractional coordinates:
Ba 0.705 0.513 0.235
Ba 0.969 0.241 0.482
Ba 0.933 0.643 0.585
Ba 0.884 0.506 0.883
Ba 0.359 0.090 0.418
Ba 0.519 0.075 0.615
Ba 0.516 0.756 0.933
Ba 0.178 0.463 0.116
Ba 0.265 0.394 0.722
Ba 0.407 0.144 0.048
Br 0.073 0.739 0.295
Br 0.179 0.027 0.541
Br 0.537 0.323 0.811
Br 0.481 0.880 0.352
Br 0.370 0.592 0.229
Br 0.961 0.023 0.395
Br 0.906 0.303 0.658
Br 0.325 0.451 0.416
Br 0.570 0.405 0.652
Br 0.334 0.594 0.820
Br 0.743 0.305 0.366
Br 0.224 0.857 0.871
Br 0.144 0.428 0.976
Br 0.781 0.886 0.253
Br 0.462 0.028 0.186
Br 0.559 0.908 0.502
Br 0.944 0.256 0.815
Br 0.594 0.465 0.961
Br 0.567 0.991 0.749
Br 0.096 0.093 0.135
Br 0.756 0.870 0.635
Br 0.691 0.347 0.511
Br 0.274 0.722 0.657
Br 0.329 0.218 0.288
Br 0.255 0.470 0.561
Br 0.938 0.626 0.744
Br 0.098 0.695 0.454
Br 0.917 0.298 0.239
Br 0.531 0.450 0.115
Br 0.001 0.970 0.995
Br 0.395 0.803 0.046
Br 0.797 0.236 0.083
Br 0.803 0.812 0.842
Br 0.021 0.688 0.144
Br 0.177 0.036 0.713
Br 0.673 0.129 0.942
The shared sites:
1 0.727 0.292 0.751
2 0.258 0.821 0.773
3 0.355 0.656 0.470
4 0.897 0.145 0.014
5 0.768 0.090 0.316
6 0.252 0.777 0.215
7 0.089 0.025 0.245
8 0.840 0.862 0.737

Each line gives the elements on the shared sites in that order, the space group before relaxing if it isn't P1, the number of arrangements that symmetry makes the same as this one, the relaxed volume in Å³/atom, and the energy in meV per atom above the lowest state of Ba5MgZnFeAgBr18 that the search found. These are the 100 lowest of the 708, in no order.

Fe Ag Mg Fe Zn Mg Zn Ag, ×1, 32.64, +45.8, left the framework
Zn Zn Ag Mg Fe Fe Ag Mg, ×1, 32.74, +40.5
Mg Ag Zn Fe Zn Fe Ag Mg, ×1, 32.87, +44.5, left the framework
Zn Ag Mg Zn Fe Ag Mg Fe, ×1, 33.18, +45.1, left the framework
Zn Ag Fe Zn Ag Mg Fe Mg, ×1, 32.65, +42.0, left the framework
Zn Ag Mg Fe Zn Fe Ag Mg, ×1, 32.64, +44.7, left the framework
Mg Zn Zn Mg Fe Fe Ag Ag, ×1, 33.26, +44.7
Zn Ag Fe Zn Ag Fe Mg Mg, ×1, 32.97, +43.2, left the framework
Zn Zn Ag Fe Fe Ag Mg Mg, ×1, 32.68, +42.8, left the framework
Zn Ag Zn Mg Fe Mg Ag Fe, ×1, 32.99, +44.7, left the framework
Zn Ag Mg Fe Fe Zn Ag Mg, ×1, 32.57, +44.5, left the framework
Zn Zn Mg Mg Fe Fe Ag Ag, ×1, 32.88, +45.7
Mg Zn Mg Zn Fe Fe Ag Ag, ×1, 33.46, +45.7
Zn Ag Mg Ag Zn Fe Mg Fe, ×1, 33.41, +43.4, left the framework
Zn Fe Mg Mg Fe Zn Ag Ag, ×1, 32.51, +40.6
Zn Ag Mg Ag Zn Mg Fe Fe, ×1, 32.58, +39.6, left the framework
Fe Ag Ag Mg Fe Zn Zn Mg, ×1, 32.08, +43.2, left the framework
Fe Ag Ag Zn Mg Mg Fe Zn, ×1, 32.40, +38.3, left the framework
Zn Ag Ag Zn Mg Fe Mg Fe, ×1, 32.62, +45.0, left the framework
Mg Fe Zn Mg Fe Ag Zn Ag, ×1, 32.72, +44.8, left the framework
Zn Fe Mg Mg Zn Fe Ag Ag, ×1, 32.73, +41.5
Zn Fe Ag Zn Mg Fe Mg Ag, ×1, 33.17, +45.3
Ag Ag Mg Zn Mg Fe Zn Fe, ×1, 32.60, +43.1, left the framework
Zn Mg Zn Fe Mg Fe Ag Ag, ×1, 32.58, +43.5, left the framework
Fe Ag Zn Mg Zn Fe Mg Ag, ×1, 33.03, +44.8, left the framework
Fe Ag Mg Mg Fe Zn Ag Zn, ×1, 32.35, +45.6, left the framework
Zn Ag Mg Mg Zn Fe Ag Fe, ×1, 32.81, +31.6, left the framework
Mg Ag Zn Fe Mg Fe Ag Zn, ×1, 32.83, +42.4, left the framework
Zn Ag Mg Fe Mg Fe Ag Zn, ×1, 32.50, +39.1, left the framework
Zn Fe Zn Mg Fe Ag Mg Ag, ×1, 32.51, +43.8, left the framework
Mg Ag Zn Mg Zn Fe Ag Fe, ×1, 33.20, +38.7, left the framework
Ag Fe Mg Fe Zn Ag Zn Mg, ×1, 33.35, +44.7, left the framework
Zn Fe Mg Ag Zn Fe Mg Ag, ×1, 33.20, +44.6, left the framework
Fe Zn Mg Zn Mg Fe Ag Ag, ×1, 33.27, +45.5
Fe Ag Mg Mg Zn Fe Ag Zn, ×1, 32.42, +40.2, left the framework
Zn Fe Mg Zn Fe Mg Ag Ag, ×1, 32.82, +43.2
Mg Ag Zn Zn Fe Fe Ag Mg, ×1, 32.87, +43.7, left the framework
Zn Ag Mg Mg Fe Zn Ag Fe, ×1, 32.93, +40.3, left the framework
Mg Ag Zn Mg Fe Zn Ag Fe, ×1, 33.18, +40.6, left the framework
Zn Ag Mg Zn Fe Fe Ag Mg, ×1, 32.77, +42.3, left the framework
Zn Fe Zn Mg Fe Mg Ag Ag, ×1, 32.55, +44.3
Fe Ag Mg Zn Ag Fe Zn Mg, ×1, 32.48, +42.5, left the framework
Fe Mg Mg Zn Fe Ag Zn Ag, ×1, 33.01, +45.5
Zn Ag Zn Mg Fe Fe Ag Mg, ×1, 32.77, +43.3
Zn Mg Ag Fe Fe Ag Mg Zn, ×1, 32.81, +45.7, left the framework
Mg Ag Mg Zn Ag Fe Fe Zn, ×1, 32.86, +41.4, left the framework
Fe Mg Mg Zn Zn Fe Ag Ag, ×1, 33.52, +45.1
Zn Ag Ag Mg Mg Fe Zn Fe, ×1, 32.76, +44.5, left the framework
Fe Ag Ag Zn Zn Mg Fe Mg, ×1, 32.97, +40.1, left the framework
Mg Fe Zn Zn Fe Ag Mg Ag, ×1, 32.71, +42.6, left the framework
Zn Ag Mg Fe Ag Fe Mg Zn, ×1, 32.74, +43.5, left the framework
Zn Ag Mg Mg Zn Ag Fe Fe, ×1, 32.46, +40.9, left the framework
Ag Ag Zn Mg Mg Fe Zn Fe, ×1, 32.17, +42.0, left the framework
Zn Mg Ag Mg Fe Fe Ag Zn, ×1, 32.66, +38.8
Fe Ag Ag Zn Fe Zn Mg Mg, ×1, 32.27, +40.6, left the framework
Mg Ag Mg Zn Zn Fe Ag Fe, ×1, 33.50, +44.1, left the framework
Zn Mg Fe Zn Mg Fe Ag Ag, ×1, 33.21, +45.5
Zn Fe Ag Mg Fe Zn Mg Ag, ×1, 33.03, +45.2
Fe Ag Mg Zn Mg Fe Ag Zn, ×1, 32.53, +39.1, left the framework
Mg Ag Fe Zn Mg Fe Ag Zn, ×1, 32.73, +40.4, left the framework
Zn Ag Fe Mg Ag Fe Mg Zn, ×1, 32.83, +43.5, left the framework
Fe Mg Zn Zn Mg Fe Ag Ag, ×1, 33.58, +45.8
Ag Ag Mg Mg Zn Fe Zn Fe, ×1, 31.96, +36.5, left the framework
Zn Ag Zn Mg Mg Ag Fe Fe, ×1, 33.13, +43.7, left the framework
Zn Ag Mg Zn Mg Fe Ag Fe, ×1, 33.15, +39.1
Fe Ag Ag Zn Fe Mg Mg Zn, ×1, 32.33, +43.4, left the framework
Zn Zn Mg Fe Mg Fe Ag Ag, ×1, 32.72, +44.3
Zn Fe Mg Mg Ag Fe Zn Ag, ×1, 33.26, +44.6
Zn Ag Zn Mg Mg Fe Ag Fe, ×1, 33.22, +38.2, left the framework
Zn Ag Mg Zn Mg Ag Fe Fe, ×1, 33.36, +44.4, left the framework
Zn Ag Mg Zn Ag Fe Mg Fe, ×1, 33.14, +43.5, left the framework
Zn Ag Mg Ag Mg Fe Zn Fe, ×1, 32.42, +36.6, left the framework
Fe Ag Zn Mg Mg Fe Ag Zn, ×1, 33.02, +44.9, left the framework
Fe Ag Mg Zn Ag Fe Mg Zn, ×1, 32.54, +42.3, left the framework
Zn Ag Fe Mg Mg Fe Ag Zn, ×1, 32.76, +41.2, left the framework
Mg Ag Zn Mg Fe Fe Ag Zn, ×1, 32.75, +42.8, left the framework
Zn Mg Zn Mg Fe Fe Ag Ag, ×1, 33.24, +45.2
Fe Ag Mg Zn Zn Fe Ag Mg, ×1, 32.59, +42.3, left the framework
Zn Ag Ag Mg Fe Mg Zn Fe, ×1, 32.74, +42.6, left the framework
Mg Mg Fe Zn Ag Fe Zn Ag, ×1, 33.70, +45.5
Zn Ag Mg Mg Fe Fe Ag Zn, ×1, 32.52, +40.0, left the framework
Zn Ag Mg Fe Mg Zn Ag Fe, ×1, 33.09, +37.1, left the framework
Fe Mg Ag Zn Fe Zn Mg Ag, ×1, 33.45, +45.6
Mg Fe Zn Zn Mg Ag Fe Ag, ×1, 32.87, +43.9
Ag Ag Mg Zn Zn Fe Mg Fe, ×1, 32.89, +44.1, left the framework
Fe Ag Ag Zn Mg Zn Fe Mg, ×1, 33.06, +41.6, left the framework
Zn Fe Mg Zn Mg Ag Fe Ag, ×1, 32.93, +41.1
Zn Ag Mg Mg Ag Fe Zn Fe, ×1, 32.89, +41.7, left the framework
Zn Ag Ag Mg Zn Fe Mg Fe, ×1, 32.93, +42.6, left the framework
Zn Mg Ag Zn Fe Fe Ag Mg, ×1, 32.82, +40.2
Fe Ag Mg Zn Mg Fe Zn Ag, ×1, 32.39, +38.4, left the framework
Zn Fe Mg Zn Mg Fe Ag Ag, ×1, 32.95, +38.5
Ag Ag Zn Mg Zn Fe Mg Fe, ×1, 32.45, +42.1, left the framework
Fe Ag Ag Mg Fe Zn Mg Zn, ×1, 31.97, +40.4, left the framework
Fe Ag Mg Mg Ag Fe Zn Zn, ×1, 32.21, +42.7, left the framework
Fe Ag Ag Zn Mg Fe Zn Mg, ×1, 33.05, +45.5, left the framework
Zn Ag Mg Fe Fe Mg Ag Zn, ×1, 32.58, +45.4, left the framework
Mg Ag Mg Zn Fe Fe Ag Zn, ×1, 32.58, +39.8, left the framework
Zn Ag Ag Mg Fe Zn Mg Fe, ×1, 33.41, +43.4, left the framework
Mg Mg Zn Zn Fe Fe Ag Ag, ×1, 33.43, +43.6

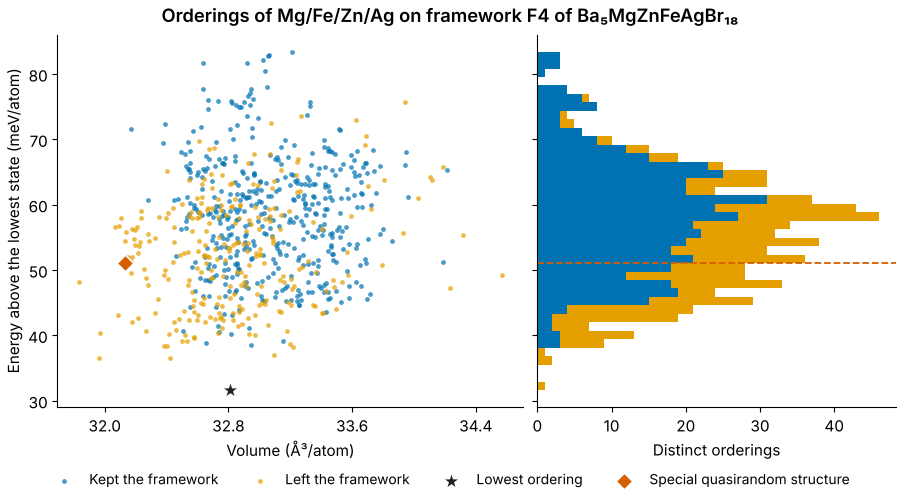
A sample of 708 orderings of Mg/Fe/Zn/Ag in the 54-atom cell of framework F4, weighted towards low energies, lies from +31.6 to +83.4 meV/atom once relaxed. The special quasirandom structure lies at +51.1. In 268 the atoms left the framework.
